# Charges and bonding: VXe2Se3N, polymorph S1

The nominal charges in VXe2Se3N are V +5, Xe +2, Se -2 and N -3.

It is one ordered structure, in space group P1.

Bader's analysis divides space at the surfaces across which the electron density has no gradient, so that each nucleus has a basin. The basins were found in the density of all electrons, rebuilt from the projector-augmented waves, with the weights of Yu and Trinkle in critic2. The smooth valence density was then added up in them, since a grid can't resolve the cusps at the nuclei.

The cell has 56 atoms, and these vectors in Å, which fix the axes x, y and z and all fractional coordinates: a₁ = (6.9084, -0.0212, -0.0141); a₂ = (-2.1009, 11.1512, 0.0410); a₃ = (-2.5174, -3.9641, 23.5128). The density is that of r²SCAN+rVV10 in VASP at 600 eV, on a 4×2×1 mesh of k-points, and is tabulated on a grid of 100×180×360 points. A Hubbard U − J of 1.5 eV on the d shell of V is added, as calculated in VASP for this composition, chosen within the range tried to match HSE06's moment, and the structure is kept as it was relaxed, without a U and with the relaxation's own spins. That relaxation ended with no gap. The spins are in the lowest collinear order that was found for a cell of 56 atoms, with opposed sublattices.

```
       N       E                     dE             d eps       ncg     rms          rms(c)
DAV:   1     0.547818082021E+04    0.54782E+04   -0.17380E+05  7200   0.154E+03
DAV:   2     0.483841358072E+03   -0.49943E+04   -0.47200E+04 10755   0.841E+02
DAV:   3    -0.859144213228E+03   -0.13430E+04   -0.12822E+04 12105   0.499E+02
DAV:   4    -0.106224488109E+04   -0.20310E+03   -0.19744E+03 12495   0.205E+02
DAV:   5    -0.108474023819E+04   -0.22495E+02   -0.21820E+02 12570   0.845E+01
DAV:   6    -0.108848352860E+04   -0.37433E+01   -0.36146E+01 12750   0.253E+01    0.576E+01
DAV:   7    -0.916652555440E+03    0.17183E+03   -0.15953E+02 11700   0.778E+01    0.206E+01
DAV:   8    -0.920593777155E+03   -0.39412E+01   -0.34482E+01 11940   0.286E+01    0.189E+01
DAV:   9    -0.921838605930E+03   -0.12448E+01   -0.72504E+00 12480   0.140E+01    0.143E+01
DAV:  10    -0.922212585167E+03   -0.37398E+00   -0.64850E+00 12390   0.150E+01    0.775E+00
DAV:  11    -0.922225783102E+03   -0.13198E-01   -0.15934E+00 12330   0.653E+00    0.419E+00
DAV:  12    -0.922414969898E+03   -0.18919E+00   -0.37257E-01 12150   0.413E+00    0.228E+00
DAV:  13    -0.922465997151E+03   -0.51027E-01   -0.20687E-01 12150   0.297E+00    0.118E+00
DAV:  14    -0.922480317965E+03   -0.14321E-01   -0.49233E-02 12390   0.134E+00    0.737E-01
DAV:  15    -0.922483542434E+03   -0.32245E-02   -0.21039E-02 12570   0.930E-01    0.493E-01
DAV:  16    -0.922484087023E+03   -0.54459E-03   -0.13312E-02 12405   0.563E-01    0.321E-01
DAV:  17    -0.922483184806E+03    0.90222E-03   -0.31963E-03 12540   0.463E-01    0.207E-01
DAV:  18    -0.922481596049E+03    0.15888E-02   -0.32479E-03 12075   0.367E-01    0.127E-01
DAV:  19    -0.922480998783E+03    0.59727E-03   -0.29151E-03 12060   0.202E-01    0.104E-01
DAV:  20    -0.922480320075E+03    0.67871E-03   -0.45480E-04 11955   0.200E-01    0.615E-02
DAV:  21    -0.922479669573E+03    0.65050E-03   -0.75280E-04 11565   0.166E-01    0.467E-02
DAV:  22    -0.922479495971E+03    0.17360E-03   -0.91997E-04 10770   0.110E-01    0.354E-02
DAV:  23    -0.922479292555E+03    0.20342E-03   -0.13798E-04  8295   0.127E-01    0.242E-02
DAV:  24    -0.922479205073E+03    0.87483E-04   -0.47501E-04 10395   0.994E-02    0.168E-02
DAV:  25    -0.922479228022E+03   -0.22949E-04   -0.39355E-04  9030   0.533E-02    0.145E-02
DAV:  26    -0.922479222366E+03    0.56563E-05   -0.11420E-05  4995   0.360E-02
   1 F= -.92247922E+03 E0= -.92245402E+03  d E =-.504098E-01  mag=    -5.0628
```

This is critic2's table, with the atoms in order of atomic number. Volumes are in bohr³, each of 0.14818 Å³. The last column has the valence electrons in each basin, and the columns cp, ncp and mult, which label the sites, aren't used. Nor are Pop and Lap, the sums of the whole density and its Laplacian, which the cusps spoil.

```
* Integrated atomic properties
# Integrable properties 1 to 4
# Id   cp   ncp   Name  Z   mult     Volume            Pop             Lap          electrons
  1    1    1      N    7   --   1.39874603E+02  7.02700242E+00  6.27500803E-02  5.02261670E+00
  2    2    2      N    7   --   1.42903585E+02  6.96954917E+00  4.01346319E-01  4.97973863E+00
  3    3    3      N    7   --   1.46597052E+02  7.03919799E+00  4.27996378E-01  5.04521527E+00
  4    4    4      N    7   --   1.32145438E+02  6.99955277E+00 -9.30166911E-02  5.00876354E+00
  5    5    5      N    7   --   1.45648507E+02  6.97744615E+00  1.34936383E-01  4.99660593E+00
  6    6    6      N    7   --   1.48962161E+02  7.03032240E+00  8.20597755E-02  5.02967370E+00
  7    7    7      N    7   --   1.34734988E+02  7.01796685E+00  3.03476202E-01  4.99885660E+00
  8    8    8      N    7   --   1.39995334E+02  7.01276125E+00 -2.29954237E-01  5.02841922E+00
  9    9    9      V    23  --   6.55296148E+01  2.08367914E+01 -3.71369912E-01  1.15787889E+01
  10   10   10     V    23  --   6.98745710E+01  2.10843740E+01  5.29977276E-01  1.15769599E+01
  11   11   11     V    23  --   6.49355427E+01  2.12084972E+01 -1.70906228E-01  1.15767746E+01
  12   12   12     V    23  --   6.54955011E+01  2.10495012E+01 -1.62429804E-01  1.15800408E+01
  13   13   13     V    23  --   6.96871393E+01  2.06939594E+01 -7.10659019E-02  1.15821589E+01
  14   14   14     V    23  --   6.49453778E+01  2.21837362E+01  3.40041384E-02  1.15766306E+01
  15   15   15     V    23  --   7.01762237E+01  2.12534324E+01 -1.08690811E-01  1.15841932E+01
  16   16   16     V    23  --   6.98013354E+01  2.07427062E+01  1.06601537E-01  1.15790463E+01
  17   17   17     Se   34  --   1.88896006E+02  4.85268972E+01 -2.13541794E-01  6.37020418E+00
  18   18   18     Se   34  --   1.51641309E+02  3.52352372E+01  1.93393733E+00  6.73703525E+00
  19   19   19     Se   34  --   1.84775042E+02  3.27718275E+01 -6.98582860E-01  6.28600984E+00
  20   20   20     Se   34  --   1.52871263E+02  3.70505682E+01 -2.42292761E+00  6.54344787E+00
  21   21   21     Se   34  --   2.15614470E+02  3.70406145E+01  3.26013748E+00  6.61291401E+00
  22   22   22     Se   34  --   1.99174089E+02  3.86577113E+01  3.80010118E+00  6.43209622E+00
  23   23   23     Se   34  --   2.02127025E+02  3.41801477E+01  2.71426933E-01  6.30963192E+00
  24   24   24     Se   34  --   1.50717642E+02  3.33781435E+01 -1.53580755E+00  6.74974740E+00
  25   25   25     Se   34  --   1.86139496E+02  3.42639604E+01 -6.53301099E-02  6.30398128E+00
  26   26   26     Se   34  --   1.51166732E+02  3.39915364E+01  1.02997883E+00  6.73603727E+00
  27   27   27     Se   34  --   2.01589726E+02  4.07630846E+01  2.39871228E+00  6.43171271E+00
  28   28   28     Se   34  --   2.00429013E+02  3.28133107E+01  1.74896155E-01  6.30405193E+00
  29   29   29     Se   34  --   1.88586386E+02  3.38473626E+01 -3.61675705E-01  6.30427798E+00
  30   30   30     Se   34  --   1.60127990E+02  3.33194058E+01 -1.45119600E-01  6.67987844E+00
  31   31   31     Se   34  --   2.02942361E+02  3.45483200E+01  1.03130221E+00  6.31172220E+00
  32   32   32     Se   34  --   1.50902959E+02  3.37825382E+01 -3.67998829E-01  6.74296680E+00
  33   33   33     Se   34  --   1.97287949E+02  3.35544538E+01 -4.52563641E-01  6.29818425E+00
  34   34   34     Se   34  --   1.98208584E+02  3.28783177E+01 -3.88439578E-02  6.33958347E+00
  35   35   35     Se   34  --   1.85148338E+02  3.37577724E+01 -1.82339121E+00  6.28954192E+00
  36   36   36     Se   34  --   1.54147997E+02  3.35575868E+01 -1.36874536E+00  6.55618042E+00
  37   37   37     Se   34  --   1.92901224E+02  3.31166420E+01 -3.54357331E-01  6.37106525E+00
  38   38   38     Se   34  --   1.60692046E+02  3.35540297E+01 -1.60050656E+00  6.68753335E+00
  39   39   39     Se   34  --   2.00039871E+02  3.31387002E+01  2.44119691E-01  6.34255290E+00
  40   40   40     Se   34  --   2.13731689E+02  3.60666117E+01 -4.80259261E-01  6.61404449E+00
  41   41   41     Xe   54  --   3.95136119E+02  5.25942066E+01 -1.94013184E-01  7.99243856E+00
  42   42   42     Xe   54  --   3.72297089E+02  5.21834996E+01  2.72319655E-01  7.98833833E+00
  43   43   43     Xe   54  --   3.78056514E+02  5.23094123E+01 -4.84445918E-01  7.99439073E+00
  44   44   44     Xe   54  --   3.82259656E+02  5.40440936E+01  6.91963958E-01  7.99905314E+00
  45   45   45     Xe   54  --   3.93520362E+02  5.24626426E+01  1.32128188E+00  7.99209895E+00
  46   46   46     Xe   54  --   3.79416740E+02  5.21721838E+01 -1.63658196E+00  7.99723072E+00
  47   47   47     Xe   54  --   3.87717979E+02  5.22235811E+01  1.40638936E-01  7.99859387E+00
  48   48   48     Xe   54  --   3.91400223E+02  5.20693275E+01 -1.92031544E+00  7.99091810E+00
  49   49   49     Xe   54  --   3.96627783E+02  5.25142215E+01 -4.39361744E-01  7.99112491E+00
  50   50   50     Xe   54  --   3.85600414E+02  5.24056540E+01  1.70197462E-01  7.99279378E+00
  51   51   51     Xe   54  --   3.59534232E+02  5.25536863E+01  2.02608738E-02  7.99467459E+00
  52   52   52     Xe   54  --   3.98973164E+02  5.20444565E+01  3.23513238E-01  7.99171526E+00
  53   53   53     Xe   54  --   3.87577001E+02  5.16055738E+01  8.15493676E-03  7.99525482E+00
  54   54   54     Xe   54  --   3.86266937E+02  5.35040250E+01 -7.74835118E-01  7.99463493E+00
  55   55   55     Xe   54  --   3.79530945E+02  6.08719246E+01 -1.29538528E-01  7.99486253E+00
  56   56   56     Xe   54  --   3.85548167E+02  5.26723731E+01 -4.59914262E-01  7.99299200E+00
------------------------------------------------------------------------------------------------
  Sum                            1.22206295E+04  1.91715244E+03  1.89384619E-11  4.15999999E+02
```

critic2 took 18.4 s, reading the grids included, with 16 threads (AMD EPYC).

The basins hold 416.000 of the cell's 416 valence electrons, and fill 1810.91 of its 1810.91 Å³. An atom's charge is the valence count that the calculation gives it, less the electrons N in its basin. Its radius is that of a sphere of the basin's volume.

The moments are sums of VASP's spin density in soft-edged spheres round the atoms, as large as can be without overlapping (radii V 1.11 Å, Se 1.04 Å). They miss the spin between the spheres, so they can lie below VASP's projected moments.

| Site | Atoms | Fractional position | Valence | N | Charge (e) | Volume (Å³) | Radius (Å) | Moment in a sphere (μB) |
| --- | --- | --- | --- | --- | --- | --- | --- | --- |
| V1 | 1 | 0.762 0.159 0.634 | 13 | 11.579 | +1.421 | 9.71 | 1.32 | +1.32 |
| V2 | 1 | 0.613 0.421 0.756 | 13 | 11.577 | +1.423 | 10.35 | 1.35 | -1.45 |
| V3 | 1 | 0.259 0.158 0.634 | 13 | 11.577 | +1.423 | 9.62 | 1.32 | -1.23 |
| V4 | 1 | 0.503 0.981 0.761 | 13 | 11.580 | +1.420 | 9.71 | 1.32 | +1.31 |
| V5 | 1 | 0.115 0.718 0.638 | 13 | 11.582 | +1.418 | 10.33 | 1.35 | -1.49 |
| V6 | 1 | 0.017 0.982 0.761 | 13 | 11.577 | +1.423 | 9.62 | 1.32 | -1.23 |
| V7 | 1 | 0.658 0.720 0.639 | 13 | 11.584 | +1.416 | 10.40 | 1.35 | -1.51 |
| V8 | 1 | 0.154 0.422 0.757 | 13 | 11.579 | +1.421 | 10.34 | 1.35 | -1.47 |
| Se1 | 1 | 0.441 0.600 0.786 | 6 | 6.370 | -0.370 | 27.99 | 1.88 | +0.06 |
| Se2 | 1 | 0.722 0.955 0.680 | 6 | 6.737 | -0.737 | 22.47 | 1.75 | +0.02 |
| Se3 | 1 | 0.947 0.035 0.568 | 6 | 6.286 | -0.286 | 27.38 | 1.87 | 0.00 |
| Se4 | 1 | 0.420 0.748 0.716 | 6 | 6.543 | -0.543 | 22.65 | 1.76 | +0.02 |
| Se5 | 1 | 0.403 0.384 0.831 | 6 | 6.613 | -0.613 | 31.95 | 1.97 | +0.09 |
| Se6 | 1 | 0.372 0.761 0.570 | 6 | 6.432 | -0.432 | 29.51 | 1.92 | +0.07 |
| Se7 | 1 | 0.939 0.574 0.798 | 6 | 6.310 | -0.310 | 29.95 | 1.93 | +0.09 |
| Se8 | 1 | 0.215 0.953 0.678 | 6 | 6.750 | -0.750 | 22.33 | 1.75 | +0.07 |
| Se9 | 1 | 0.450 0.037 0.569 | 6 | 6.304 | -0.304 | 27.58 | 1.87 | 0.00 |
| Se10 | 1 | 0.548 0.186 0.716 | 6 | 6.736 | -0.736 | 22.40 | 1.75 | +0.02 |
| Se11 | 1 | 0.898 0.378 0.825 | 6 | 6.432 | -0.432 | 29.87 | 1.92 | +0.07 |
| Se12 | 1 | 0.516 0.244 0.571 | 6 | 6.304 | -0.304 | 29.70 | 1.92 | -0.01 |
| Se13 | 1 | 0.822 0.102 0.825 | 6 | 6.304 | -0.304 | 27.95 | 1.88 | 0.00 |
| Se14 | 1 | 0.348 0.391 0.673 | 6 | 6.680 | -0.680 | 23.73 | 1.78 | +0.12 |
| Se15 | 1 | 0.332 0.566 0.598 | 6 | 6.312 | -0.312 | 30.07 | 1.93 | +0.09 |
| Se16 | 1 | 0.056 0.187 0.717 | 6 | 6.743 | -0.743 | 22.36 | 1.75 | +0.07 |
| Se17 | 1 | 0.754 0.896 0.823 | 6 | 6.298 | -0.298 | 29.24 | 1.91 | -0.01 |
| Se18 | 1 | 0.014 0.245 0.571 | 6 | 6.340 | -0.340 | 29.37 | 1.91 | -0.01 |
| Se19 | 1 | 0.324 0.105 0.828 | 6 | 6.290 | -0.290 | 27.44 | 1.87 | 0.00 |
| Se20 | 1 | 0.848 0.392 0.678 | 6 | 6.556 | -0.556 | 22.84 | 1.76 | +0.02 |
| Se21 | 1 | 0.828 0.541 0.607 | 6 | 6.371 | -0.371 | 28.58 | 1.90 | +0.06 |
| Se22 | 1 | 0.924 0.749 0.722 | 6 | 6.688 | -0.688 | 23.81 | 1.78 | +0.12 |
| Se23 | 1 | 0.256 0.896 0.825 | 6 | 6.343 | -0.343 | 29.64 | 1.92 | -0.01 |
| Se24 | 1 | 0.867 0.756 0.564 | 6 | 6.614 | -0.614 | 31.67 | 1.96 | +0.07 |
| Xe1 | 1 | 0.930 0.460 0.443 | 8 | 7.992 | +0.008 | 58.55 | 2.41 | 0.00 |
| Xe2 | 1 | 0.203 0.281 0.972 | 8 | 7.988 | +0.012 | 55.17 | 2.36 | 0.00 |
| Xe3 | 1 | 0.671 0.070 0.413 | 8 | 7.994 | +0.006 | 56.02 | 2.37 | 0.00 |
| Xe4 | 1 | 0.951 0.777 0.141 | 8 | 7.999 | +0.001 | 56.65 | 2.38 | 0.00 |
| Xe5 | 1 | 0.350 0.560 0.110 | 8 | 7.992 | +0.008 | 58.31 | 2.41 | 0.00 |
| Xe6 | 1 | 0.363 0.687 0.948 | 8 | 7.997 | +0.003 | 56.22 | 2.38 | 0.00 |
| Xe7 | 1 | 0.505 0.818 0.258 | 8 | 7.999 | +0.001 | 57.45 | 2.39 | 0.00 |
| Xe8 | 1 | 0.114 0.178 0.135 | 8 | 7.991 | +0.009 | 58.00 | 2.40 | 0.00 |
| Xe9 | 1 | 0.913 0.601 0.283 | 8 | 7.991 | +0.009 | 58.77 | 2.41 | 0.00 |
| Xe10 | 1 | 0.803 0.509 0.986 | 8 | 7.993 | +0.007 | 57.14 | 2.39 | 0.00 |
| Xe11 | 1 | 0.093 0.862 0.429 | 8 | 7.995 | +0.005 | 53.28 | 2.33 | 0.00 |
| Xe12 | 1 | 0.672 0.220 0.257 | 8 | 7.992 | +0.008 | 59.12 | 2.42 | 0.00 |
| Xe13 | 1 | 0.514 0.959 0.098 | 8 | 7.995 | +0.005 | 57.43 | 2.39 | 0.00 |
| Xe14 | 1 | 0.977 0.905 0.983 | 8 | 7.995 | +0.005 | 57.24 | 2.39 | 0.00 |
| Xe15 | 1 | 0.110 0.038 0.291 | 8 | 7.995 | +0.005 | 56.24 | 2.38 | 0.00 |
| Xe16 | 1 | 0.501 0.652 0.409 | 8 | 7.993 | +0.007 | 57.13 | 2.39 | 0.00 |
| N1 | 1 | 0.670 0.159 0.984 | 5 | 5.023 | -0.023 | 20.73 | 1.70 | 0.00 |
| N2 | 1 | 0.257 0.389 0.287 | 5 | 4.980 | +0.020 | 21.18 | 1.72 | 0.00 |
| N3 | 1 | 0.339 0.443 0.259 | 5 | 5.045 | -0.045 | 21.72 | 1.73 | 0.00 |
| N4 | 1 | 0.587 0.074 0.958 | 5 | 5.009 | -0.009 | 19.58 | 1.67 | 0.00 |
| N5 | 1 | 0.784 0.401 0.130 | 5 | 4.997 | +0.003 | 21.58 | 1.73 | 0.00 |
| N6 | 1 | 0.356 0.305 0.416 | 5 | 5.030 | -0.030 | 22.07 | 1.74 | 0.00 |
| N7 | 1 | 0.258 0.238 0.435 | 5 | 4.999 | +0.001 | 19.97 | 1.68 | 0.00 |
| N8 | 1 | 0.661 0.325 0.110 | 5 | 5.028 | -0.028 | 20.75 | 1.70 | 0.00 |

For an error bar the charges were found again in r²SCAN+U with lighter settings: 500 eV, a 2×1×1 mesh, a grid of 90×144×288 points and no rVV10.

```
* Integrated atomic properties
# Integrable properties 1 to 4
# Id   cp   ncp   Name  Z   mult     Volume            Pop             Lap          electrons
  1    1    1      N    7   --   1.39982912E+02  7.00112602E+00  3.29111699E-01  5.02560466E+00
  2    2    2      N    7   --   1.43127036E+02  7.02631412E+00 -5.41861060E-02  4.99491912E+00
  3    3    3      N    7   --   1.46473903E+02  7.00711893E+00 -2.06051608E-01  5.02977751E+00
  4    4    4      N    7   --   1.32151183E+02  7.03859446E+00  1.20378056E+00  5.00495014E+00
  5    5    5      N    7   --   1.45856801E+02  6.96521218E+00  3.48707659E-01  5.00944465E+00
  6    6    6      N    7   --   1.48075597E+02  7.21101983E+00 -5.75457151E-02  4.97005605E+00
  7    7    7      N    7   --   1.35956662E+02  7.03228702E+00  3.78972249E-02  5.05793130E+00
  8    8    8      N    7   --   1.39966066E+02  6.98804975E+00  3.24715560E-01  5.01544291E+00
  9    9    9      V    23  --   6.55052928E+01  2.09187730E+01  2.22672754E-01  1.15739767E+01
  10   10   10     V    23  --   7.03435059E+01  2.09645232E+01  6.66635567E-02  1.15817417E+01
  11   11   11     V    23  --   6.48925625E+01  2.03991186E+01 -1.29126349E-01  1.15713902E+01
  12   12   12     V    23  --   6.54754050E+01  2.20481772E+01  2.74017585E-01  1.15751240E+01
  13   13   13     V    23  --   7.01632980E+01  2.04740477E+01  6.31144188E-01  1.15858617E+01
  14   14   14     V    23  --   6.49046787E+01  2.05383209E+01  3.73389385E-01  1.15719464E+01
  15   15   15     V    23  --   7.06539764E+01  2.14467793E+01  3.91789336E-01  1.15895451E+01
  16   16   16     V    23  --   7.03302707E+01  2.48083762E+01  7.07175213E-01  1.15868713E+01
  17   17   17     Se   34  --   1.88636850E+02  3.27304412E+01 -1.89028628E-02  6.37466236E+00
  18   18   18     Se   34  --   1.51681046E+02  3.34163568E+01  1.98042729E+00  6.73898840E+00
  19   19   19     Se   34  --   1.84538152E+02  3.35184583E+01  8.98226303E-01  6.28144689E+00
  20   20   20     Se   34  --   1.52851212E+02  3.33841705E+01 -3.50128562E-01  6.54087931E+00
  21   21   21     Se   34  --   2.15767862E+02  3.39589523E+01 -1.08534677E+00  6.62064012E+00
  22   22   22     Se   34  --   1.99248417E+02  3.28626168E+01 -7.97278499E-01  6.43132697E+00
  23   23   23     Se   34  --   2.02097691E+02  3.27466512E+01 -8.06471329E-01  6.31410716E+00
  24   24   24     Se   34  --   1.50705302E+02  3.39228610E+01  2.34216683E-02  6.74937862E+00
  25   25   25     Se   34  --   1.86084207E+02  3.27260683E+01  4.88891825E-01  6.29990657E+00
  26   26   26     Se   34  --   1.51199855E+02  3.32458202E+01  2.99581732E-02  6.73783414E+00
  27   27   27     Se   34  --   2.01658084E+02  3.28635171E+01 -2.07898340E+00  6.43054937E+00
  28   28   28     Se   34  --   2.00324065E+02  3.28584814E+01  1.10936653E-01  6.30135967E+00
  29   29   29     Se   34  --   1.88554896E+02  3.36195554E+01  7.27764080E-01  6.30005752E+00
  30   30   30     Se   34  --   1.60110038E+02  3.35972763E+01 -6.29212491E-02  6.67827794E+00
  31   31   31     Se   34  --   2.02797067E+02  3.28737178E+01 -2.01555869E-01  6.31419204E+00
  32   32   32     Se   34  --   1.50918674E+02  3.37050931E+01 -1.35818632E-01  6.74296305E+00
  33   33   33     Se   34  --   1.97173203E+02  5.38064505E+01 -6.05958841E+00  6.29553437E+00
  34   34   34     Se   34  --   1.98141501E+02  3.28652142E+01  2.08643859E-01  6.33839689E+00
  35   35   35     Se   34  --   1.84918192E+02  3.29667662E+01 -8.81779340E-02  6.28442018E+00
  36   36   36     Se   34  --   1.54126601E+02  3.29937745E+01  7.97018964E-01  6.55327473E+00
  37   37   37     Se   34  --   1.92589231E+02  3.35502016E+01 -2.13235857E-01  6.37422608E+00
  38   38   38     Se   34  --   1.60619306E+02  3.81192728E+01 -1.29860791E+00  6.68436150E+00
  39   39   39     Se   34  --   1.99949982E+02  3.59440374E+01  5.60921470E+00  6.34111104E+00
  40   40   40     Se   34  --   2.13839595E+02  3.40183204E+01 -9.58723302E-01  6.62142208E+00
  41   41   41     Xe   54  --   3.94638165E+02  5.10273455E+01  8.21190142E-01  7.99274628E+00
  42   42   42     Xe   54  --   3.72073126E+02  5.22795133E+01 -7.51003491E-02  7.98863248E+00
  43   43   43     Xe   54  --   3.78053574E+02  5.38362189E+01 -1.23241585E+00  7.99443379E+00
  44   44   44     Xe   54  --   3.82286196E+02  5.10119644E+01 -3.50448150E-01  7.99936132E+00
  45   45   45     Xe   54  --   3.93419458E+02  5.03633591E+01  7.19921757E-01  7.99242630E+00
  46   46   46     Xe   54  --   3.79066465E+02  5.57307555E+01 -8.02565995E-01  7.99765765E+00
  47   47   47     Xe   54  --   3.87691479E+02  5.08513276E+01  1.10365298E-01  7.99887438E+00
  48   48   48     Xe   54  --   3.91343764E+02  5.31490768E+01  2.54787020E-01  7.99132104E+00
  49   49   49     Xe   54  --   3.96472136E+02  5.05895977E+01  1.94659446E-01  7.99141940E+00
  50   50   50     Xe   54  --   3.85713929E+02  5.36029255E+01 -4.52813393E-01  7.99329341E+00
  51   51   51     Xe   54  --   3.59232490E+02  5.13016080E+01 -6.77480964E-01  7.99466648E+00
  52   52   52     Xe   54  --   3.98946094E+02  5.25630582E+01 -9.62818732E-01  7.99210485E+00
  53   53   53     Xe   54  --   3.87694507E+02  5.26899565E+01  9.64575610E-01  7.99573956E+00
  54   54   54     Xe   54  --   3.86188787E+02  5.35382167E+01 -3.62186666E-01  7.99443813E+00
  55   55   55     Xe   54  --   3.79603146E+02  5.28654942E+01 -4.04434209E-01  7.99526288E+00
  56   56   56     Xe   54  --   3.85816010E+02  5.78685867E+01  1.07184716E+00  7.99372145E+00
------------------------------------------------------------------------------------------------
  Sum                            1.22206295E+04  1.89743092E+03 -8.77831141E-12  4.16000000E+02
```

critic2 took 14.5 s, reading the grids included, with 16 threads (AMD EPYC).

The error bar is the size of the change in each element's mean. It covers the settings, but neither the functional nor the choice of how to divide space.

| Element | First run (e) | Lighter settings (e) | ± |
| --- | --- | --- | --- |
| V | +1.421 | +1.420 | 0.000 |
| Se | -0.473 | -0.473 | 0.000 |
| Xe | +0.006 | +0.006 | 0.000 |
| N | -0.014 | -0.014 | 0.000 |

Hirshfeld's rule divides space otherwise. It shares the density at each point among the atoms in proportion to their free, neutral densities, and usually gives smaller charges. Here it was applied to the smooth valence density of the first run.

```
* Integrated atomic properties
# Integrable properties 1 to 4
# Id   cp   ncp   Name  Z   mult     Volume            Pop             Lap          electrons
  1    1    1      N    7   --   1.42471546E+02  7.02567053E+00 -1.30766570E-02  5.02108125E+00
  2    2    2      N    7   --   1.48946801E+02  7.01314743E+00 -9.12412165E-04  5.02323308E+00
  3    3    3      N    7   --   1.51850216E+02  7.02004097E+00  1.35673312E-03  5.02581423E+00
  4    4    4      N    7   --   1.35681089E+02  7.01115755E+00 -5.13301792E-02  5.02015684E+00
  5    5    5      N    7   --   1.51192602E+02  7.00692335E+00 -7.58204756E-04  5.02594184E+00
  6    6    6      N    7   --   1.51764555E+02  7.02086726E+00 -1.16516852E-03  5.02000724E+00
  7    7    7      N    7   --   1.39417672E+02  7.04213831E+00 -4.06080800E-02  5.02285412E+00
  8    8    8      N    7   --   1.45465107E+02  7.00828359E+00  3.41362412E-03  5.02373915E+00
  9    9    9      V    23  --   1.15479704E+02  2.22225662E+01  1.62874171E+00  1.28773934E+01
  10   10   10     V    23  --   1.28886590E+02  2.24554710E+01  1.61585097E+00  1.28648538E+01
  11   11   11     V    23  --   1.14744354E+02  2.25954863E+01  1.61417325E+00  1.28751128E+01
  12   12   12     V    23  --   1.15336141E+02  2.24334626E+01  1.63164102E+00  1.28767116E+01
  13   13   13     V    23  --   1.27294455E+02  2.20660120E+01  1.60139791E+00  1.28706869E+01
  14   14   14     V    23  --   1.14822351E+02  2.35710730E+01  1.60276889E+00  1.28754009E+01
  15   15   15     V    23  --   1.29170557E+02  2.26225269E+01  1.60106726E+00  1.28705526E+01
  16   16   16     V    23  --   1.27561633E+02  2.21152212E+01  1.62239670E+00  1.28684373E+01
  17   17   17     Se   34  --   1.72109436E+02  4.81746244E+01 -4.68381590E-01  6.04239538E+00
  18   18   18     Se   34  --   1.28102835E+02  3.45395587E+01 -8.33220860E-01  6.08215736E+00
  19   19   19     Se   34  --   1.75823561E+02  3.24675348E+01 -3.45693431E-01  6.00480212E+00
  20   20   20     Se   34  --   1.33677174E+02  3.65095377E+01 -6.66232877E-01  6.03418413E+00
  21   21   21     Se   34  --   1.94092896E+02  3.65293807E+01 -5.07625483E-01  6.13080200E+00
  22   22   22     Se   34  --   1.85078028E+02  3.82592049E+01 -4.54006528E-01  6.05628717E+00
  23   23   23     Se   34  --   1.87403238E+02  3.38719054E+01 -3.76610103E-01  6.02283079E+00
  24   24   24     Se   34  --   1.27223938E+02  3.26709492E+01 -8.25882901E-01  6.08512786E+00
  25   25   25     Se   34  --   1.76633628E+02  3.39420629E+01 -3.67802572E-01  6.00528421E+00
  26   26   26     Se   34  --   1.27797847E+02  3.32950429E+01 -8.25541846E-01  6.08093225E+00
  27   27   27     Se   34  --   1.87242192E+02  4.03637559E+01 -4.61885933E-01  6.05518032E+00
  28   28   28     Se   34  --   1.91192445E+02  3.24834025E+01 -3.38631178E-01  5.99665242E+00
  29   29   29     Se   34  --   1.77630426E+02  3.35254164E+01 -3.67226182E-01  6.00515130E+00
  30   30   30     Se   34  --   1.37583297E+02  3.26966505E+01 -7.04026634E-01  6.09419403E+00
  31   31   31     Se   34  --   1.87202692E+02  3.42396221E+01 -3.83148714E-01  6.02437953E+00
  32   32   32     Se   34  --   1.27469381E+02  3.30816415E+01 -8.27934411E-01  6.08388420E+00
  33   33   33     Se   34  --   1.89355265E+02  3.32332150E+01 -3.39909992E-01  5.99902090E+00
  34   34   34     Se   34  --   1.88432891E+02  3.25312540E+01 -3.53541030E-01  6.01546414E+00
  35   35   35     Se   34  --   1.76021463E+02  3.34480531E+01 -3.39917064E-01  6.00349099E+00
  36   36   36     Se   34  --   1.34450793E+02  3.30088781E+01 -6.69936401E-01  6.03910795E+00
  37   37   37     Se   34  --   1.75488184E+02  3.27652663E+01 -4.17467194E-01  6.04438595E+00
  38   38   38     Se   34  --   1.37759215E+02  3.29263551E+01 -7.09032117E-01  6.09700165E+00
  39   39   39     Se   34  --   1.90426581E+02  3.27886219E+01 -3.47397717E-01  6.01577467E+00
  40   40   40     Se   34  --   1.92491476E+02  3.55583855E+01 -5.04290694E-01  6.13446965E+00
  41   41   41     Xe   54  --   3.84750643E+02  5.25674174E+01 -5.72060803E-02  7.96599041E+00
  42   42   42     Xe   54  --   3.64183988E+02  5.21571718E+01 -5.20284007E-02  7.96235943E+00
  43   43   43     Xe   54  --   3.71842145E+02  5.22882478E+01 -4.42890437E-02  7.97349669E+00
  44   44   44     Xe   54  --   3.81857134E+02  5.40427086E+01  1.05104223E-04  7.99766676E+00
  45   45   45     Xe   54  --   3.90281352E+02  5.24556344E+01  2.69639177E-03  7.98518506E+00
  46   46   46     Xe   54  --   3.72122835E+02  5.21489721E+01 -6.49980108E-02  7.97429419E+00
  47   47   47     Xe   54  --   3.86987630E+02  5.22221958E+01 -4.59240377E-04  7.99721009E+00
  48   48   48     Xe   54  --   3.86746811E+02  5.20586867E+01 -2.57497518E-03  7.98040308E+00
  49   49   49     Xe   54  --   3.92819685E+02  5.25062114E+01  1.65757816E-03  7.98322789E+00
  50   50   50     Xe   54  --   3.79180456E+02  5.23896019E+01 -3.11094712E-02  7.97694114E+00
  51   51   51     Xe   54  --   3.54109789E+02  5.25311501E+01 -6.06279550E-02  7.97242640E+00
  52   52   52     Xe   54  --   3.93584512E+02  5.20334990E+01 -4.83452463E-03  7.98087996E+00
  53   53   53     Xe   54  --   3.85297269E+02  5.16003771E+01 -8.16541015E-04  7.99011845E+00
  54   54   54     Xe   54  --   3.79519473E+02  5.34873141E+01 -3.30156143E-02  7.97814339E+00
  55   55   55     Xe   54  --   3.77650212E+02  6.08667711E+01  4.09286743E-04  7.98978232E+00
  56   56   56     Xe   54  --   3.78921320E+02  5.26561125E+01 -3.25224274E-02  7.97693613E+00
------------------------------------------------------------------------------------------------
  Sum                            1.22206295E+04  1.91715244E+03 -3.74616470E-10  4.15999999E+02
```

critic2 took 20.5 s, reading the grids included, with 16 threads (AMD EPYC).

| Element | Valence | Mean N | Hirshfeld charge (e) | Bader charge (e) |
| --- | --- | --- | --- | --- |
| V | 13 | 12.872 | +0.128 | +1.421 |
| Se | 6 | 6.048 | -0.048 | -0.473 |
| Xe | 8 | 7.980 | +0.020 | +0.006 |
| N | 5 | 5.023 | -0.023 | -0.014 |

The nominal charges are oxidation states that were assumed with the composition, and not calculated, so they need not be this structure's. Against them the mean Bader charges are V +1.42 for +5 (28%), Se -0.47 for -2 (24%), Xe +0.01 for +2 (0%) and N -0.01 for -3 (0%).

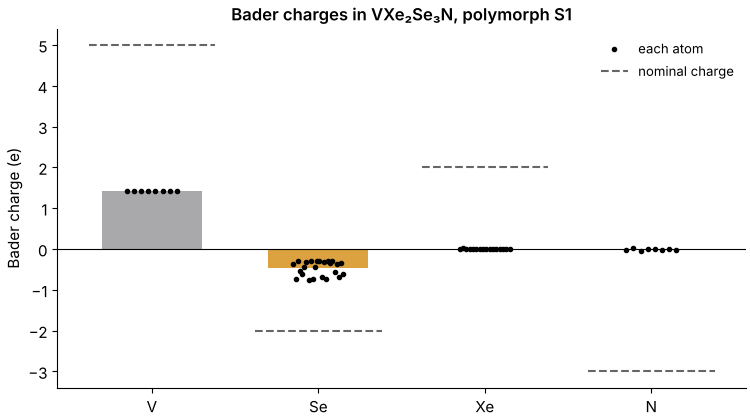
The Bader charge of each atom (dots) and each element's mean (bars), with the assumed nominal charges (dashed).

Neighbours are pairs with no third atom in the sphere that they span, and within 1.2 times either atom's nearest distance, with each distance scaled by the two covalent radii. A contact with under a fifth of the density of the densest one between the same elements is left out, as is one whose line dips twice. Along each pair's straight line the density of all electrons was interpolated, and its least value found. That lies close to the bond critical point of an unbent bond. It is low where closed shells touch, and higher where electrons are shared. Its place divides the distance into two radii.

| Pair | Distance (Å) | In the cell | Least density (e/Å³) | First radius (Å) | Second radius (Å) |
| --- | --- | --- | --- | --- | --- |
| N1–N4 | 1.098 | 1 | 4.810 | 0.55 | 0.55 |
| N2–N3 | 1.098 | 1 | 4.814 | 0.55 | 0.55 |
| N5–N8 | 1.098 | 1 | 4.812 | 0.55 | 0.55 |
| N6–N7 | 1.098 | 1 | 4.811 | 0.55 | 0.55 |
| Se13–Se17 | 2.298 | 1 | 0.705 | 1.15 | 1.15 |
| Se12–Se9 | 2.299 | 1 | 0.703 | 1.15 | 1.15 |
| Se18–Se3 | 2.328 | 1 | 0.670 | 1.16 | 1.16 |
| Se19–Se23 | 2.329 | 1 | 0.668 | 1.16 | 1.16 |
| Se15–Se6 | 2.377 | 1 | 0.612 | 1.16 | 1.21 |
| Se11–Se7 | 2.379 | 1 | 0.611 | 1.21 | 1.17 |
| Se1–Se4 | 2.551 | 1 | 0.480 | 1.25 | 1.30 |
| Se20–Se21 | 2.573 | 1 | 0.460 | 1.31 | 1.26 |
| V2–Se5 | 2.456 | 1 | 0.465 | 1.11 | 1.35 |
| V7–Se24 | 2.467 | 1 | 0.453 | 1.11 | 1.36 |
| V8–Se5 | 2.478 | 1 | 0.444 | 1.12 | 1.36 |
| V5–Se24 | 2.480 | 1 | 0.442 | 1.12 | 1.36 |
| V2–Se14 | 2.495 | 1 | 0.433 | 1.12 | 1.37 |
| V7–Se22 | 2.497 | 1 | 0.426 | 1.12 | 1.37 |
| V5–Se21 | 2.504 | 1 | 0.424 | 1.13 | 1.38 |
| V8–Se1 | 2.511 | 1 | 0.418 | 1.13 | 1.38 |
| V5–Se22 | 2.538 | 1 | 0.396 | 1.12 | 1.42 |
| V8–Se14 | 2.547 | 1 | 0.391 | 1.12 | 1.43 |
| V6–Se8 | 2.555 | 1 | 0.380 | 1.12 | 1.43 |
| V4–Se19 | 2.558 | 1 | 0.379 | 1.13 | 1.43 |
| V8–Se11 | 2.562 | 1 | 0.381 | 1.13 | 1.43 |
| V6–Se23 | 2.563 | 1 | 0.379 | 1.13 | 1.44 |
| V6–Se19 | 2.564 | 1 | 0.373 | 1.13 | 1.44 |
| V5–Se6 | 2.565 | 1 | 0.378 | 1.13 | 1.44 |
| V3–Se9 | 2.567 | 1 | 0.371 | 1.13 | 1.44 |
| V1–Se9 | 2.568 | 1 | 0.372 | 1.13 | 1.44 |
| V3–Se16 | 2.568 | 1 | 0.371 | 1.13 | 1.44 |
| V4–Se23 | 2.568 | 1 | 0.374 | 1.13 | 1.44 |
| V1–Se3 | 2.569 | 1 | 0.372 | 1.13 | 1.44 |
| V1–Se18 | 2.573 | 1 | 0.371 | 1.13 | 1.44 |
| V1–Se12 | 2.573 | 1 | 0.370 | 1.13 | 1.44 |
| V3–Se3 | 2.573 | 1 | 0.368 | 1.13 | 1.44 |
| V3–Se18 | 2.573 | 1 | 0.372 | 1.13 | 1.44 |
| V2–Se7 | 2.574 | 1 | 0.382 | 1.13 | 1.44 |
| V6–Se13 | 2.574 | 1 | 0.366 | 1.13 | 1.44 |
| V4–Se17 | 2.575 | 1 | 0.370 | 1.13 | 1.44 |
| V7–Se15 | 2.577 | 1 | 0.376 | 1.13 | 1.44 |
| V4–Se13 | 2.580 | 1 | 0.363 | 1.14 | 1.44 |
| V3–Se12 | 2.592 | 1 | 0.356 | 1.14 | 1.45 |
| V7–Se21 | 2.594 | 1 | 0.349 | 1.14 | 1.45 |
| V3–Se10 | 2.595 | 1 | 0.350 | 1.14 | 1.45 |
| V2–Se1 | 2.596 | 1 | 0.350 | 1.14 | 1.45 |
| V2–Se11 | 2.596 | 1 | 0.358 | 1.14 | 1.45 |
| V7–Se6 | 2.596 | 1 | 0.355 | 1.14 | 1.45 |
| V1–Se10 | 2.599 | 1 | 0.344 | 1.12 | 1.48 |
| V6–Se2 | 2.604 | 1 | 0.344 | 1.12 | 1.48 |
| V4–Se8 | 2.605 | 1 | 0.340 | 1.12 | 1.48 |
| V5–Se4 | 2.605 | 1 | 0.341 | 1.15 | 1.46 |
| V6–Se17 | 2.605 | 1 | 0.348 | 1.15 | 1.46 |
| V4–Se2 | 2.606 | 1 | 0.341 | 1.12 | 1.49 |
| V3–Se14 | 2.610 | 1 | 0.366 | 1.15 | 1.46 |
| V8–Se20 | 2.611 | 1 | 0.339 | 1.15 | 1.46 |
| V6–Se22 | 2.614 | 1 | 0.363 | 1.15 | 1.46 |
| V1–Se16 | 2.618 | 1 | 0.330 | 1.13 | 1.49 |
| V7–Se4 | 2.626 | 1 | 0.332 | 1.16 | 1.47 |
| V2–Se20 | 2.631 | 1 | 0.334 | 1.16 | 1.47 |
| V1–Se20 | 2.633 | 1 | 0.338 | 1.16 | 1.47 |
| V4–Se4 | 2.637 | 1 | 0.335 | 1.16 | 1.48 |
| V8–Se7 | 2.637 | 1 | 0.331 | 1.16 | 1.48 |
| V5–Se15 | 2.638 | 1 | 0.330 | 1.16 | 1.48 |
| V5–Se8 | 2.638 | 1 | 0.318 | 1.16 | 1.48 |
| V8–Se16 | 2.638 | 1 | 0.322 | 1.16 | 1.48 |
| V2–Se10 | 2.640 | 1 | 0.320 | 1.16 | 1.48 |
| V7–Se2 | 2.646 | 1 | 0.315 | 1.16 | 1.48 |
| V3–Se8 | 2.661 | 1 | 0.313 | 1.17 | 1.49 |
| V6–Se16 | 2.667 | 1 | 0.310 | 1.17 | 1.49 |
| V4–Se10 | 2.674 | 1 | 0.308 | 1.18 | 1.50 |
| V1–Se2 | 2.678 | 1 | 0.308 | 1.18 | 1.50 |
| V5–V7 | 3.170 | 1 | 0.169 | 1.58 | 1.58 |
| V2–V8 | 3.176 | 1 | 0.169 | 1.59 | 1.59 |
| V4–V6 | 3.358 | 1 | 0.137 | 1.68 | 1.68 |
| V1–V3 | 3.440 | 1 | 0.133 | 1.69 | 1.75 |
| Xe14–N4 | 3.635 | 1 | 0.036 | 2.04 | 1.60 |
| Xe1–N7 | 3.682 | 1 | 0.034 | 2.06 | 1.62 |
| Xe9–N2 | 3.696 | 1 | 0.033 | 2.07 | 1.63 |
| Xe8–N5 | 3.711 | 1 | 0.032 | 2.08 | 1.63 |
| Xe2–N1 | 3.734 | 1 | 0.030 | 2.09 | 1.64 |
| Xe2–N1 | 3.740 | 1 | 0.029 | 2.09 | 1.65 |
| Se17–Xe14 | 3.967 | 1 | 0.041 | 1.94 | 2.02 |
| Se3–Xe11 | 3.970 | 1 | 0.041 | 1.95 | 2.02 |
| Se1–Xe6 | 3.971 | 1 | 0.042 | 1.95 | 2.03 |
| Se24–Xe11 | 3.975 | 1 | 0.040 | 1.95 | 2.03 |
| Se9–Xe11 | 3.982 | 1 | 0.040 | 1.95 | 2.03 |
| Se19–Xe2 | 3.985 | 1 | 0.040 | 1.95 | 2.03 |
| Se5–Xe2 | 4.025 | 1 | 0.037 | 1.97 | 2.05 |
| Se21–Xe1 | 4.097 | 1 | 0.034 | 2.01 | 2.09 |
| Se11–Xe10 | 4.098 | 1 | 0.033 | 2.01 | 2.09 |
| Se3–Xe3 | 4.105 | 1 | 0.033 | 2.01 | 2.09 |
| Se23–Xe6 | 4.111 | 1 | 0.031 | 2.01 | 2.10 |
| Se6–Xe11 | 4.122 | 1 | 0.031 | 2.02 | 2.10 |
| Se6–Xe16 | 4.124 | 1 | 0.032 | 2.02 | 2.10 |
| Se24–Xe16 | 4.149 | 1 | 0.030 | 2.03 | 2.12 |
| Se13–Xe2 | 4.178 | 1 | 0.029 | 2.05 | 2.13 |
| Se5–Xe6 | 4.187 | 1 | 0.030 | 2.05 | 2.14 |
| Se9–Xe3 | 4.221 | 1 | 0.027 | 2.07 | 2.15 |
| Se18–Xe1 | 4.241 | 1 | 0.025 | 2.08 | 2.16 |
| Se24–Xe1 | 4.244 | 1 | 0.027 | 2.08 | 2.16 |
| Se18–Xe3 | 4.260 | 1 | 0.026 | 2.09 | 2.17 |
| Se7–Xe6 | 4.271 | 1 | 0.025 | 2.09 | 2.18 |
| Se15–Xe1 | 4.280 | 1 | 0.024 | 2.10 | 2.18 |
| Se5–Xe10 | 4.281 | 1 | 0.024 | 2.10 | 2.18 |
| Se11–Xe2 | 4.295 | 1 | 0.023 | 2.10 | 2.19 |
| Se12–Xe3 | 4.353 | 1 | 0.023 | 2.13 | 2.22 |
| Se23–Xe14 | 4.423 | 1 | 0.019 | 2.17 | 2.26 |
| Xe11–Xe16 | 4.035 | 1 | 0.043 | 2.02 | 2.02 |
| Xe10–Xe6 | 4.042 | 1 | 0.042 | 2.02 | 2.02 |
| Xe14–Xe6 | 4.050 | 1 | 0.042 | 2.02 | 2.02 |
| Xe12–Xe15 | 4.053 | 1 | 0.041 | 2.03 | 2.03 |
| Xe1–Xe16 | 4.082 | 1 | 0.039 | 2.04 | 2.04 |
| Xe11–Xe15 | 4.086 | 1 | 0.039 | 2.04 | 2.04 |
| Xe13–Xe4 | 4.086 | 1 | 0.039 | 2.04 | 2.04 |
| Xe4–Xe5 | 4.091 | 1 | 0.038 | 2.05 | 2.05 |
| Xe15–Xe7 | 4.093 | 1 | 0.038 | 2.05 | 2.05 |
| Xe11–Xe3 | 4.103 | 1 | 0.038 | 2.05 | 2.05 |
| Xe7–Xe9 | 4.125 | 1 | 0.036 | 2.06 | 2.06 |
| Xe13–Xe8 | 4.136 | 1 | 0.035 | 2.07 | 2.07 |
| Xe10–Xe2 | 4.140 | 1 | 0.035 | 2.07 | 2.07 |
| Xe2–Xe5 | 4.142 | 1 | 0.035 | 2.07 | 2.07 |
| Xe11–Xe9 | 4.158 | 1 | 0.034 | 2.08 | 2.08 |
| Xe4–Xe9 | 4.185 | 1 | 0.033 | 2.09 | 2.09 |
| Xe5–Xe7 | 4.185 | 1 | 0.033 | 2.09 | 2.09 |
| Xe15–Xe4 | 4.234 | 1 | 0.030 | 2.12 | 2.12 |
| Xe14–Xe4 | 4.245 | 1 | 0.029 | 2.12 | 2.12 |
| Xe3–Xe7 | 4.256 | 1 | 0.029 | 2.13 | 2.13 |
| Xe12–Xe15 | 4.262 | 1 | 0.029 | 2.13 | 2.13 |
| Xe12–Xe9 | 4.263 | 1 | 0.028 | 2.13 | 2.13 |
| Xe11–Xe16 | 4.267 | 1 | 0.028 | 2.13 | 2.13 |
| Xe15–Xe8 | 4.267 | 1 | 0.028 | 2.13 | 2.13 |
| Xe10–Xe6 | 4.271 | 1 | 0.028 | 2.14 | 2.14 |
| Xe13–Xe14 | 4.274 | 1 | 0.028 | 2.14 | 2.14 |
| Xe16–Xe7 | 4.300 | 1 | 0.027 | 2.15 | 2.15 |
| Xe2–Xe8 | 4.310 | 1 | 0.026 | 2.15 | 2.15 |
| Xe13–Xe6 | 4.312 | 1 | 0.026 | 2.16 | 2.16 |
| Xe14–Xe2 | 4.312 | 1 | 0.026 | 2.16 | 2.16 |
| Xe11–Xe3 | 4.322 | 1 | 0.026 | 2.16 | 2.16 |
| Xe12–Xe3 | 4.323 | 1 | 0.025 | 2.16 | 2.16 |
| Xe5–Xe6 | 4.338 | 1 | 0.025 | 2.17 | 2.17 |
| Xe14–Xe8 | 4.338 | 1 | 0.025 | 2.17 | 2.17 |
| Xe4–Xe5 | 4.339 | 1 | 0.025 | 2.17 | 2.17 |
| Xe13–Xe4 | 4.342 | 1 | 0.025 | 2.17 | 2.17 |
| Xe13–Xe8 | 4.345 | 1 | 0.025 | 2.17 | 2.17 |
| Xe1–Xe16 | 4.349 | 1 | 0.024 | 2.17 | 2.17 |
| Xe1–Xe9 | 4.355 | 1 | 0.024 | 2.18 | 2.18 |
| Xe13–Xe7 | 4.356 | 1 | 0.024 | 2.18 | 2.18 |
| Xe10–Xe4 | 4.357 | 1 | 0.024 | 2.18 | 2.18 |
| Xe15–Xe7 | 4.373 | 1 | 0.023 | 2.19 | 2.19 |
| Xe1–Xe3 | 4.376 | 1 | 0.023 | 2.19 | 2.19 |
| Xe12–Xe13 | 4.381 | 1 | 0.023 | 2.19 | 2.19 |
| Xe10–Xe2 | 4.404 | 1 | 0.022 | 2.20 | 2.20 |
| Xe4–Xe7 | 4.414 | 1 | 0.022 | 2.21 | 2.21 |
| Xe14–Xe6 | 4.416 | 1 | 0.022 | 2.21 | 2.21 |
| Xe16–Xe9 | 4.421 | 1 | 0.022 | 2.21 | 2.21 |
| Xe4–Xe7 | 4.432 | 1 | 0.021 | 2.22 | 2.22 |
| Xe10–Xe14 | 4.439 | 1 | 0.021 | 2.22 | 2.22 |
| Xe10–Xe5 | 4.448 | 1 | 0.021 | 2.22 | 2.22 |
| Xe15–Xe3 | 4.455 | 1 | 0.020 | 2.23 | 2.23 |
| Xe5–Xe8 | 4.475 | 1 | 0.019 | 2.24 | 2.24 |
| Xe12–Xe8 | 4.486 | 1 | 0.019 | 2.24 | 2.24 |
| Xe12–Xe8 | 4.487 | 1 | 0.019 | 2.24 | 2.24 |
| Xe12–Xe7 | 4.497 | 1 | 0.019 | 2.25 | 2.25 |
| Xe7–Xe9 | 4.501 | 1 | 0.019 | 2.25 | 2.25 |
| Xe4–Xe8 | 4.508 | 1 | 0.019 | 2.25 | 2.25 |
| Xe13–Xe14 | 4.514 | 1 | 0.018 | 2.26 | 2.26 |
| Xe13–Xe5 | 4.516 | 1 | 0.018 | 2.26 | 2.26 |
| Xe15–Xe3 | 4.520 | 1 | 0.018 | 2.26 | 2.26 |
| Xe1–Xe11 | 4.556 | 1 | 0.017 | 2.28 | 2.28 |
| Xe10–Xe5 | 4.598 | 1 | 0.016 | 2.30 | 2.30 |

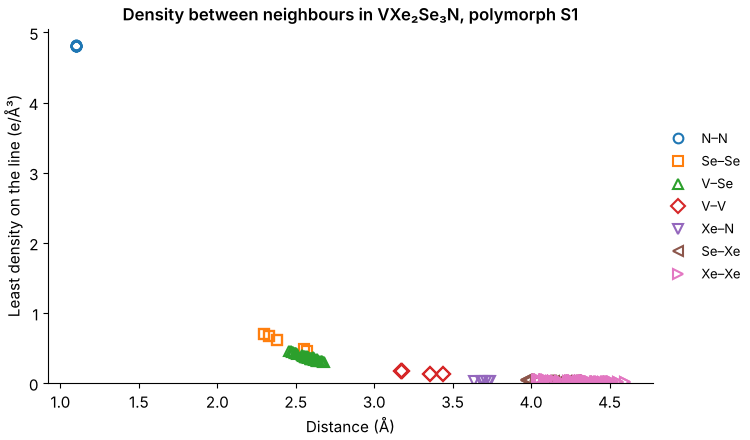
The least electron density on the straight line between each pair of neighbours, against their distance.

This is the density in e/Å³ along the densest contact of each pair of elements, against the share of the way from the first atom to the second.

| Share | N–N, 1.10 Å | Se–Se, 2.30 Å | V–Se, 2.46 Å | V–V, 3.18 Å | Xe–N, 3.63 Å | Se–Xe, 3.97 Å | Xe–Xe, 4.04 Å |
| --- | --- | --- | --- | --- | --- | --- | --- |
| 0.15 | 23.8 | 31.2 | 11.5 | 7.57 | 7.69 | 2.51 | 4.62 |
| 0.20 | 9.46 | 8.49 | 6.68 | 2.82 | 2.07 | 1.02 | 1.45 |
| 0.25 | 6.04 | 2.77 | 3.16 | 0.978 | 1.02 | 0.549 | 0.749 |
| 0.30 | 5.25 | 1.39 | 1.46 | 0.396 | 0.583 | 0.287 | 0.392 |
| 0.35 | 5.03 | 0.983 | 0.763 | 0.231 | 0.32 | 0.148 | 0.197 |
| 0.40 | 4.92 | 0.815 | 0.517 | 0.184 | 0.17 | 0.0779 | 0.0986 |
| 0.45 | 4.84 | 0.732 | 0.465 | 0.172 | 0.0904 | 0.0478 | 0.0548 |
| 0.50 | 4.81 | 0.705 | 0.501 | 0.169 | 0.0511 | 0.0423 | 0.0426 |
| 0.55 | 4.84 | 0.734 | 0.591 | 0.172 | 0.0365 | 0.0589 | 0.055 |
| 0.60 | 4.91 | 0.821 | 0.733 | 0.187 | 0.0409 | 0.107 | 0.0989 |
| 0.65 | 5.03 | 0.99 | 0.938 | 0.236 | 0.0712 | 0.212 | 0.197 |
| 0.70 | 5.25 | 1.4 | 1.28 | 0.408 | 0.152 | 0.417 | 0.392 |
| 0.75 | 6.05 | 2.78 | 2.19 | 1 | 0.34 | 0.785 | 0.75 |
| 0.80 | 9.46 | 8.49 | 6.09 | 2.87 | 0.773 | 1.52 | 1.45 |
| 0.85 | 23.8 | 31.2 | 23.9 | 7.68 | 1.64 | 4.99 | 4.62 |

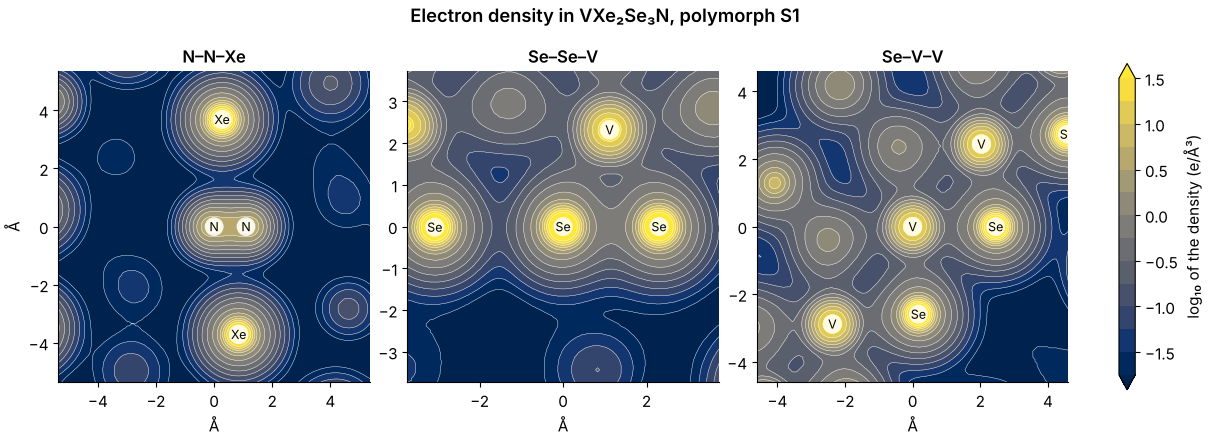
The density of all electrons in planes through N–N–Xe, Se–Se–V and Se–V–V, with contours a quarter of a decade apart. Atoms within 0.35 Å of a plane are labelled.

The electron localisation function, ELF, is near 1 where electrons pair, 0.5 in a uniform gas, and near 0 between closed shells. It was found from the smooth valence orbitals, as the mean of the two spins', on a grid of 42×70×144 points, so it is only qualitative near a nucleus, and means nothing inside the cores. These are its values along the same lines.

| Share | N–N | Se–Se | V–Se | V–V | Xe–N | Se–Xe | Xe–Xe |
| --- | --- | --- | --- | --- | --- | --- | --- |
| 0.25 | 0.51 | 0.58 | 0.66 | 0.35 | 0.90 | 0.91 | 0.90 |
| 0.30 | 0.66 | 0.64 | 0.44 | 0.12 | 0.89 | 0.87 | 0.86 |
| 0.35 | 0.77 | 0.67 | 0.23 | 0.08 | 0.85 | 0.72 | 0.76 |
| 0.40 | 0.83 | 0.69 | 0.20 | 0.12 | 0.76 | 0.33 | 0.44 |
| 0.45 | 0.86 | 0.69 | 0.35 | 0.18 | 0.48 | 0.06 | 0.09 |
| 0.50 | 0.87 | 0.69 | 0.59 | 0.22 | 0.10 | 0.03 | 0.03 |
| 0.55 | 0.86 | 0.69 | 0.77 | 0.18 | 0.02 | 0.12 | 0.09 |
| 0.60 | 0.83 | 0.69 | 0.84 | 0.12 | 0.02 | 0.50 | 0.44 |
| 0.65 | 0.76 | 0.68 | 0.85 | 0.09 | 0.16 | 0.78 | 0.76 |
| 0.70 | 0.65 | 0.65 | 0.84 | 0.13 | 0.49 | 0.86 | 0.86 |
| 0.75 | 0.50 | 0.59 | 0.79 | 0.38 | 0.69 | 0.90 | 0.90 |

| Pair | Mean ELF where the density is least |
| --- | --- |
| N–N | 0.87 |
| Se–Se | 0.66 |
| V–Se | 0.28 |
| V–V | 0.17 |
| Xe–N | 0.02 |
| Se–Xe | 0.02 |
| Xe–Xe | 0.02 |

Its maxima above 0.6 that lie over 0.45 Å from every nucleus mark bonding pairs, lone pairs, or the closed outer shell of an anion or a cation. One this close to a heavy atom can lie inside its core. In a void with almost no density the function is unreliable. Those over 0.5 Å beyond the nearest atom's covalent radius aren't listed. This is the highest beside each site.

| Nearest site | ELF | Fractional position | Distance (Å) | Next nearest | Its distance (Å) |
| --- | --- | --- | --- | --- | --- |
| N1 | 0.97 | 0.714 0.214 0.000 | 0.68 | N4 | 1.78 |
| N2 | 0.97 | 0.214 0.357 0.306 | 0.66 | N3 | 1.76 |
| N6 | 0.97 | 0.429 0.343 0.403 | 0.73 | N7 | 1.83 |
| N8 | 0.97 | 0.595 0.271 0.097 | 0.70 | N5 | 1.79 |
| N7 | 0.97 | 0.190 0.200 0.444 | 0.65 | N6 | 1.75 |
| N3 | 0.97 | 0.381 0.486 0.243 | 0.71 | N2 | 1.80 |
| N5 | 0.97 | 0.857 0.457 0.139 | 0.73 | N8 | 1.82 |
| N4 | 0.97 | 0.524 0.014 0.944 | 0.74 | N1 | 1.84 |
| Se7 | 0.95 | 0.952 0.629 0.826 | 0.84 | Se11 | 2.79 |
| Se15 | 0.95 | 0.310 0.514 0.569 | 0.82 | Se6 | 2.75 |
| Se21 | 0.94 | 0.786 0.486 0.576 | 0.89 | Se20 | 2.82 |
| Se1 | 0.94 | 0.476 0.657 0.819 | 0.93 | Se4 | 2.83 |
| Se13 | 0.94 | 0.833 0.143 0.861 | 0.91 | Se17 | 2.76 |
| Se9 | 0.94 | 0.429 0.000 0.535 | 0.85 | Se12 | 2.71 |
| Se17 | 0.94 | 0.762 0.871 0.854 | 0.84 | Se13 | 2.77 |
| Se3 | 0.94 | 0.929 0.000 0.535 | 0.83 | Se18 | 2.73 |
| Se19 | 0.94 | 0.357 0.143 0.861 | 0.83 | Se23 | 2.75 |
| Se12 | 0.94 | 0.500 0.257 0.535 | 0.90 | Se9 | 2.71 |
| Se18 | 0.94 | 0.000 0.257 0.535 | 0.90 | Se3 | 2.72 |
| Se23 | 0.94 | 0.262 0.871 0.861 | 0.93 | Se19 | 2.85 |
| Se11 | 0.94 | 0.905 0.386 0.861 | 0.85 | Se7 | 2.78 |
| Se6 | 0.94 | 0.357 0.757 0.535 | 0.83 | Se15 | 2.80 |
| Se24 | 0.92 | 0.857 0.743 0.528 | 0.85 | V5 | 3.11 |
| Se5 | 0.92 | 0.429 0.400 0.868 | 0.88 | V2 | 3.11 |
| Se4 | 0.91 | 0.310 0.729 0.694 | 0.85 | V5 | 1.77 |
| Se20 | 0.91 | 0.976 0.414 0.694 | 0.90 | V8 | 1.81 |
| Se2 | 0.91 | 0.690 0.886 0.660 | 0.84 | V7 | 1.84 |
| Se10 | 0.91 | 0.571 0.257 0.736 | 0.85 | V2 | 1.82 |
| Se16 | 0.91 | 0.095 0.257 0.736 | 0.84 | V8 | 1.82 |
| Se8 | 0.91 | 0.190 0.886 0.653 | 0.88 | V5 | 1.85 |
| Xe1 | 0.90 | 0.810 0.457 0.458 | 0.95 | N6 | 3.26 |
| Xe2 | 0.90 | 0.119 0.286 0.000 | 0.94 | N1 | 3.12 |
| Xe6 | 0.90 | 0.476 0.671 0.931 | 0.95 | Se1 | 3.41 |
| Xe3 | 0.90 | 0.810 0.086 0.410 | 0.95 | N7 | 3.20 |
| Xe14 | 0.90 | 0.024 0.843 0.000 | 0.95 | Xe6 | 3.44 |
| Xe16 | 0.90 | 0.571 0.600 0.389 | 0.95 | N2 | 3.42 |
| Xe12 | 0.90 | 0.690 0.143 0.264 | 0.95 | Xe15 | 3.37 |
| Xe5 | 0.90 | 0.310 0.586 0.146 | 0.96 | N3 | 3.37 |
| Xe10 | 0.90 | 0.905 0.471 0.000 | 0.95 | Xe2 | 3.31 |
| Xe4 | 0.90 | 0.024 0.729 0.160 | 0.94 | Xe5 | 3.43 |
| Xe9 | 0.90 | 0.929 0.686 0.285 | 0.94 | Xe7 | 3.57 |
| Xe7 | 0.90 | 0.571 0.757 0.243 | 0.95 | Xe9 | 3.34 |
| Xe8 | 0.90 | 0.214 0.186 0.111 | 0.95 | N8 | 3.20 |
| Xe15 | 0.90 | 0.095 0.957 0.299 | 0.95 | Xe11 | 3.44 |
| Xe13 | 0.90 | 0.476 0.014 0.076 | 0.93 | N4 | 3.16 |
| Xe11 | 0.90 | 0.119 0.786 0.438 | 0.96 | Xe16 | 3.36 |
| Se14 | 0.90 | 0.357 0.443 0.653 | 0.82 | Se15 | 2.07 |

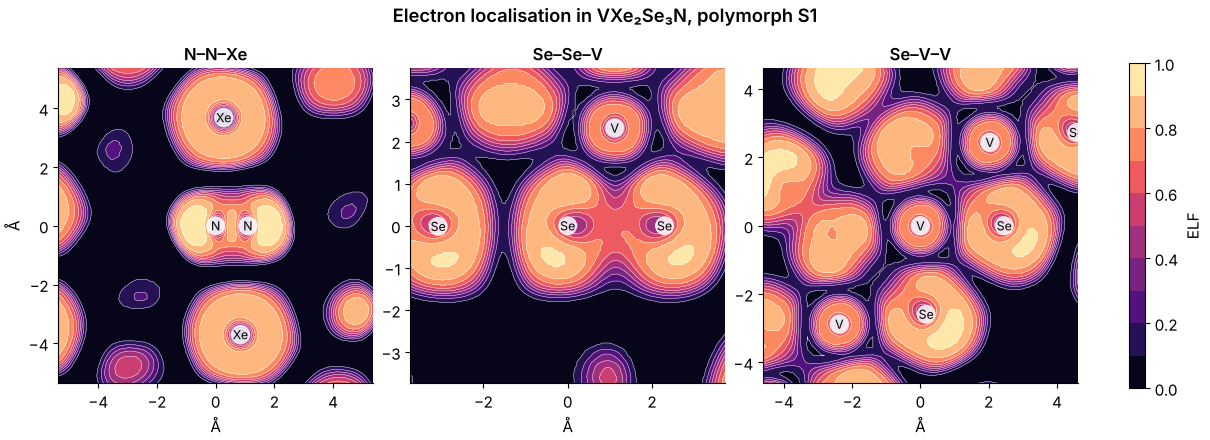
The electron localisation function of the valence electrons in planes through N–N–Xe, Se–Se–V and Se–V–V. Atoms within 0.35 Å of a plane are labelled, and values inside their cores mean nothing. Any specks or ragged edges where the density is low are numerical noise.

VASP averages an electron's electrostatic energy in the smooth density over a small sphere round each nucleus. Between atoms of one element, a lower energy tends to bind the core electrons more tightly. It isn't a core level, which also feels exchange and correlation, and the true shape of the atom's own shells inside its sphere. So calculated core levels can split by more or less. These are VASP's values in eV, with the atoms in order of atomic number.

```
 average (electrostatic) potential at core
       1-127.9512       2-127.9160       3-127.9156       4-127.9629       5-127.9063
       6-127.9068       7-127.9201       8-127.9062       9-106.0406      10-106.0262
      11-106.0683      12-106.0478      13-105.8817      14-106.0696      15-105.8756
      16-105.9619      17 -62.0980      18 -61.6718      19 -62.2795      20 -62.1249
      21 -61.4405      22 -61.8840      23 -62.2240      24 -61.6866      25 -62.3514
      26 -61.7125      27 -61.9297      28 -62.3448      29 -62.3465      30 -61.7326
      31 -62.1776      32 -61.6852      33 -62.3429      34 -62.2074      35 -62.3012
      36 -62.0871      37 -62.0553      38 -61.6995      39 -62.2169      40 -61.3689
      41 -60.5008      42 -60.5648      43 -60.5515      44 -60.4963      45 -60.4875
      46 -60.5211      47 -60.5073      48 -60.5576      49 -60.5030      50 -60.5035
      51 -60.5106      52 -60.5601      53 -60.5358      54 -60.5723      55 -60.5196
      56 -60.4716
```

| Site | Energy at the core (eV) | Below the element's mean (eV) | Madelung potential of the Bader charges (V) | Of the nominal charges (V) |
| --- | --- | --- | --- | --- |
| V1 | -106.041 | +0.04 | -7.76 | -50.83 |
| V2 | -106.026 | +0.03 | -8.33 | -50.19 |
| V3 | -106.068 | +0.07 | -7.86 | -50.83 |
| V4 | -106.048 | +0.05 | -7.74 | -52.07 |
| V5 | -105.882 | -0.11 | -8.33 | -49.49 |
| V6 | -106.070 | +0.07 | -7.87 | -50.80 |
| V7 | -105.876 | -0.12 | -8.31 | -49.76 |
| V8 | -105.962 | -0.03 | -8.30 | -49.86 |
| Se1 | -62.098 | +0.10 | +5.38 | +4.84 |
| Se2 | -61.672 | -0.33 | +11.64 | +17.39 |
| Se3 | -62.279 | +0.28 | +4.71 | +6.04 |
| Se4 | -62.125 | +0.13 | +8.69 | +8.18 |
| Se5 | -61.441 | -0.56 | +6.93 | +9.11 |
| Se6 | -61.884 | -0.11 | +5.18 | +7.51 |
| Se7 | -62.224 | +0.23 | +4.50 | +3.87 |
| Se8 | -61.687 | -0.31 | +11.90 | +18.33 |
| Se9 | -62.351 | +0.35 | +4.92 | +4.94 |
| Se10 | -61.712 | -0.29 | +11.71 | +16.25 |
| Se11 | -61.930 | -0.07 | +5.23 | +5.14 |
| Se12 | -62.345 | +0.35 | +4.65 | -3.75 |
| Se13 | -62.346 | +0.35 | +4.87 | -1.43 |
| Se14 | -61.733 | -0.27 | +10.12 | +8.85 |
| Se15 | -62.178 | +0.18 | +4.45 | -0.21 |
| Se16 | -61.685 | -0.31 | +11.79 | +16.83 |
| Se17 | -62.343 | +0.34 | +4.60 | -0.29 |
| Se18 | -62.207 | +0.21 | +4.97 | -1.74 |
| Se19 | -62.301 | +0.30 | +4.75 | -0.86 |
| Se20 | -62.087 | +0.09 | +8.78 | +6.88 |
| Se21 | -62.055 | +0.06 | +5.29 | +1.65 |
| Se22 | -61.700 | -0.30 | +10.17 | +10.79 |
| Se23 | -62.217 | +0.22 | +5.03 | +0.38 |
| Se24 | -61.369 | -0.63 | +6.83 | +11.63 |
| Xe1 | -60.501 | -0.02 | -1.38 | -21.01 |
| Xe2 | -60.565 | +0.04 | -1.52 | -20.24 |
| Xe3 | -60.551 | +0.03 | -1.24 | -9.21 |
| Xe4 | -60.496 | -0.03 | – | +19.66 |
| Xe5 | -60.487 | -0.04 | -1.45 | +4.03 |
| Xe6 | -60.521 | 0.00 | -1.27 | -5.49 |
| Xe7 | -60.507 | -0.02 | -1.35 | +19.40 |
| Xe8 | -60.558 | +0.03 | -1.44 | -3.36 |
| Xe9 | -60.503 | -0.02 | -1.45 | +2.51 |
| Xe10 | -60.504 | -0.02 | -1.48 | -6.85 |
| Xe11 | -60.511 | -0.01 | -1.42 | -2.88 |
| Xe12 | -60.560 | +0.04 | -1.42 | -2.96 |
| Xe13 | -60.536 | +0.01 | -1.35 | +9.32 |
| Xe14 | -60.572 | +0.05 | -1.25 | -7.25 |
| Xe15 | -60.520 | 0.00 | -1.34 | +9.01 |
| Xe16 | -60.472 | -0.05 | -1.52 | -6.93 |
| N1 | -127.951 | +0.03 | -1.28 | -18.63 |
| N2 | -127.916 | -0.01 | -1.88 | -6.09 |
| N3 | -127.916 | -0.01 | -1.01 | -2.28 |
| N4 | -127.963 | +0.04 | -1.32 | -19.63 |
| N5 | -127.906 | -0.02 | -1.67 | -2.71 |
| N6 | -127.907 | -0.02 | -1.11 | -18.81 |
| N7 | -127.920 | 0.00 | -1.45 | -19.02 |
| N8 | -127.906 | -0.02 | -1.26 | -6.28 |

The Madelung potentials are Ewald sums over point charges at the other nuclei. A higher one binds electrons more tightly, but it leaves out the atom's own charge and the shapes of its neighbours, so it need not follow small shifts. Their energy, E = ½ Σ qV, is -1.62 eV per atom with the Bader charges and -18.61 with the nominal ones.
